# The search for the structures of CaTi2V4O15

The nominal charges in CaTi2V4O15 are Ca +2, Ti +4, V +5 and O -2. A search relaxed 32021 starts, in cells of up to 44 atoms, and found 3655 distinct states, numbered from the lowest. These energies come from a learned interatomic potential, not from DFT, and are for static structures at zero pressure. They are in meV per atom above the lowest state. A structure is given by its space group, its conventional cell in Å and degrees, and one atom of each site, with its Wyckoff position and fractional coordinates. Wave vectors and meshes refer to the primitive cell that was calculated, which isn't always the one printed. An atom's neighbours are those within 1.2 times the distance of its nearest, with each distance scaled by the two atoms' covalent radii, and any within the sum of those radii.

## The course of the search

Of the states, 8 lie within 5 meV/atom of the lowest, 21 within 10, 220 within 25, 1457 within 50 and 2793 within 100. After the first search, 3 more lineages each began from starts of their own, and then all were merged. Before the merger the first search ended at +1.0 meV/atom, and the others at +19.8, +19.6 and 0.0. No start reached the lowest state directly: it came from changing or reordering another. Within 50 meV/atom of it, starts reached 1455 states, 901 of them only once and 159 twice. By the Chao1 estimate about 2534 more in that range were missed.

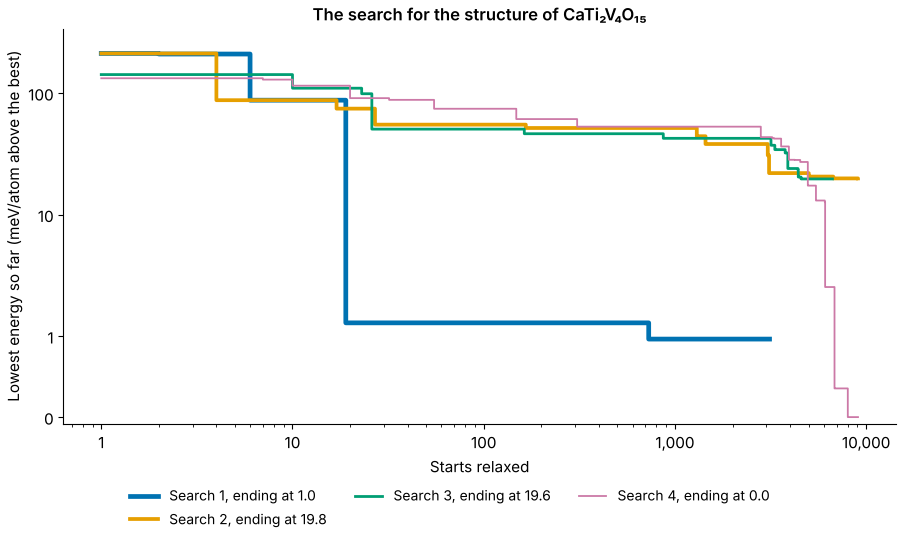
The lowest energy against the number of starts in 4 independent searches, which ended at 1.0, 19.8, 19.6 and 0.0 meV/atom above the lowest state. They were then merged, and 3,960 more starts, not shown, found nothing lower. The energy axis is linear up to 1 meV/atom and logarithmic above.

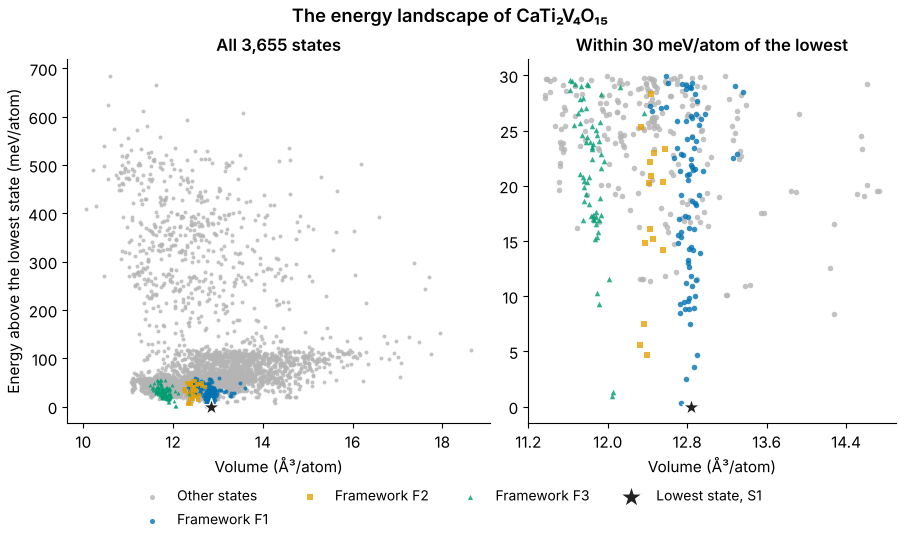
The energy and volume of the 3,655 states that the search relaxed fully, of which 390 lie within 30 meV/atom of the lowest. The lowest, S1, has space group C2/m and 12.84 Å³/atom. Only the lower starts were followed to the end, so high states are under-counted. A framework's colour marks any state that loosely matches its geometry, in a cell of any size.

## The low-lying structures

S1, with 44 atoms in the cell that was calculated:
C2/m; a 15.030, b 3.650, c 20.867, α 90.0, β 99.3, γ 90.0
Ca 4i 0.706 0.500 0.113
Ti 4i 0.715 0.500 0.380
Ti 4i 0.516 0.500 0.363
V 4i 0.890 0.000 0.063
V 4i 0.883 0.500 0.275
V 4i 0.839 0.000 0.475
V 4i 0.521 0.000 0.154
O 4i 0.741 0.000 0.400
O 4i 0.928 0.000 0.441
O 4i 0.801 0.500 0.471
O 4i 0.633 0.000 0.152
O 4i 0.919 0.000 0.288
O 4i 0.783 0.000 0.076
O 4i 0.917 0.500 0.084
O 4i 0.614 0.500 0.321
O 4i 0.500 0.500 0.130
O 4i 0.618 0.500 0.441
O 4i 0.608 0.500 0.015
O 4i 0.504 0.000 0.229
O 4i 0.803 0.500 0.323
O 4i 0.823 0.500 0.203
O 4i 0.990 0.500 0.363
Ca has 6 O at 2.32–2.36 Å; Ti has 5 or 6 O at 1.79–2.12 Å, not counting any longer bonds; V has 4 or 5 O at 1.61–1.98 Å, not counting any longer bonds; Ti–Ti contacts of 2.95 Å.
Volume 12.84 Å³/atom. Energy 0.0 meV/atom.
By those neighbours, the Ca polyhedra share edges with one another and form chains; the Ti polyhedra share corners and edges with one another and form chains; the V polyhedra share corners and edges with one another and form chains. All the bonds between cations and anions together form a three-dimensional network.

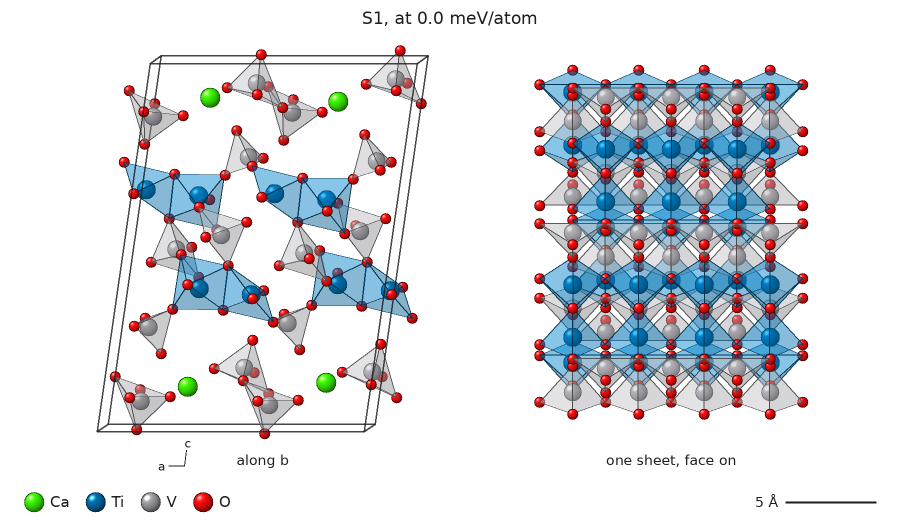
S1, at 0.0 meV/atom, seen along b (left) and as one sheet, face on (right), with its conventional cell outlined. Polyhedra are drawn round Ti and V, and the bonds of Ca are left out.

S2, with 44 atoms in the cell that was calculated:
C2; a 14.964, b 3.662, c 20.714, α 90.0, β 99.0, γ 90.0
Ca 4c 0.794 0.726 0.885
Ti 4c 0.672 0.224 0.523
Ti 4c 0.999 0.731 0.623
V 4c 0.611 0.226 0.937
V 4c 0.618 0.730 0.721
V 4c 0.981 0.226 0.847
V 4c 0.797 0.686 0.627
O 4c 0.772 0.221 0.608
O 4c 0.574 0.226 0.561
O 4c 0.710 0.723 0.528
O 4c 0.868 0.226 0.847
O 4c 0.584 0.229 0.707
O 4c 0.718 0.226 0.923
O 4c 0.585 0.726 0.916
O 4c 0.878 0.696 0.687
O 4c 0.500 0.226 0.871
O 4c 0.883 0.730 0.566
O 4c 0.890 0.726 0.984
O 4c 0.501 0.726 0.772
O 4c 0.693 0.734 0.667
O 4c 0.682 0.728 0.791
O 4c 0.503 0.727 0.641
Ca has 6 O at 2.32–2.36 Å; Ti has 5 or 6 O at 1.77–2.20 Å, not counting any longer bonds; V has 5 or 6 O at 1.60–2.19 Å (uncounted ones from 2.25).
Volume 12.74 Å³/atom. Energy +0.4 meV/atom.
By those neighbours, the Ca polyhedra share edges with one another and form chains; the Ti polyhedra share corners and edges with one another and form sheets; the V polyhedra share corners and edges with one another and form chains. All the bonds between cations and anions together form a three-dimensional network.

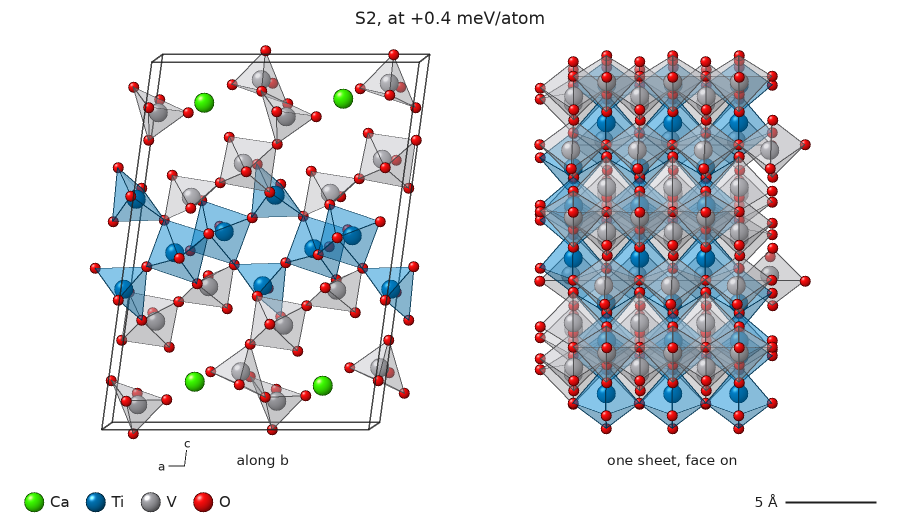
S2, at +0.4 meV/atom, seen along b (left) and as one sheet, face on (right), with its conventional cell outlined. Polyhedra are drawn round Ti and V, and the bonds of Ca are left out.

S3, with 44 atoms in the cell that was calculated:
P-1; a 5.092, b 7.279, c 15.296, α 95.3, β 92.4, γ 109.6
Ca 2i 0.727 0.262 0.509
Ti 2i 0.490 0.817 0.943
Ti 2i 0.991 0.317 0.943
V 2i 0.246 0.842 0.775
V 2i 0.225 0.134 0.645
V 2i 0.754 0.339 0.771
V 2i 0.729 0.644 0.645
O 2i 0.455 0.716 0.633
O 2i 0.540 0.375 0.663
O 2i 0.708 0.943 0.455
O 2i 0.490 0.233 0.182
O 2i 0.533 0.911 0.262
O 2i 0.326 0.907 0.048
O 2i 0.146 0.908 0.867
O 2i 0.749 0.749 0.000
O 2i 0.975 0.229 0.634
O 2i 0.009 0.889 0.680
O 2i 0.178 0.400 0.456
O 2i 0.984 0.731 0.183
O 2i 0.036 0.408 0.261
O 2i 0.827 0.407 0.047
O 2i 0.643 0.405 0.862
Ca has 7 O at 2.33–2.74 Å; Ti has 5 O at 1.78–2.00 Å, not counting any longer bonds; V has 5 O at 1.61–2.02 Å, not counting any longer bonds; Ti–Ti contacts of 3.01–3.02 Å; Ti–V contacts of 2.86–2.88 Å.
Volume 12.04 Å³/atom. Energy +1.0 meV/atom.
By those neighbours, the Ca polyhedra share edges with one another and form chains; the Ti polyhedra share corners and edges with one another and form sheets; the V polyhedra share corners and edges with one another and form chains. All the bonds between cations and anions together form a three-dimensional network.

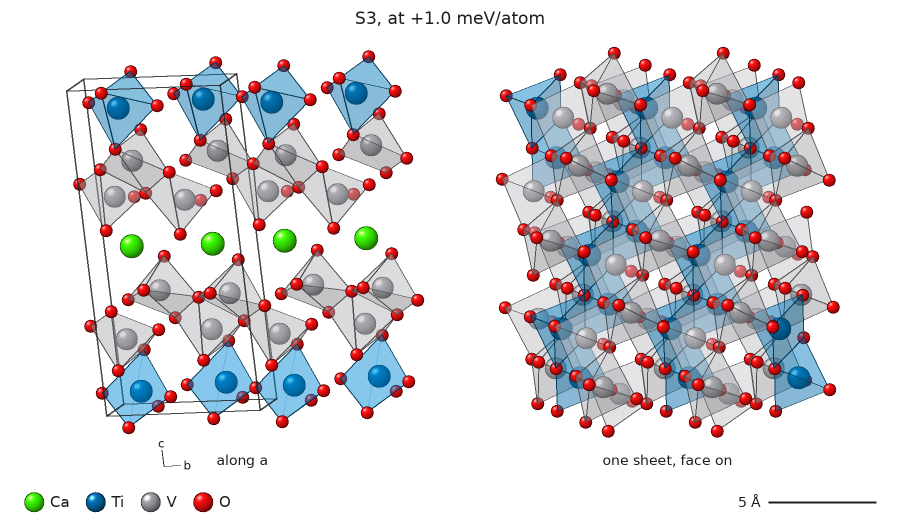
S3, at +1.0 meV/atom, seen along a (left) and as one sheet, face on (right), with its conventional cell outlined. Polyhedra are drawn round Ti and V, and the bonds of Ca are left out.

S4, with 22 atoms in the cell that was calculated:
C2/m; a 9.473, b 3.673, c 15.954, α 90.0, β 107.1, γ 90.0
Ca 2c 0.000 0.000 0.500
Ti 4i 0.308 0.000 0.943
V 4i 0.090 0.000 0.774
V 4i 0.865 0.500 0.646
O 4i 0.186 0.000 0.634
O 4i 0.905 0.000 0.674
O 4i 0.113 0.500 0.454
O 4i 0.719 0.000 0.182
O 4i 0.944 0.500 0.260
O 4i 0.733 0.500 0.048
O 4i 0.050 0.000 0.866
O 2b 0.000 0.500 0.000
Ca has 6 O at 2.34–2.35 Å; Ti has 5 O at 1.78–2.00 Å, not counting any longer bonds; V has 5 O at 1.61–1.99 Å, not counting any longer bonds; Ti–Ti contacts of 3.01 Å; Ti–V contacts of 2.87 Å.
Volume 12.06 Å³/atom. Energy +1.3 meV/atom.
By those neighbours, the Ca polyhedra share edges with one another and form chains; the Ti polyhedra share corners and edges with one another and form sheets; the V polyhedra share corners and edges with one another and form chains. All the bonds between cations and anions together form a three-dimensional network.

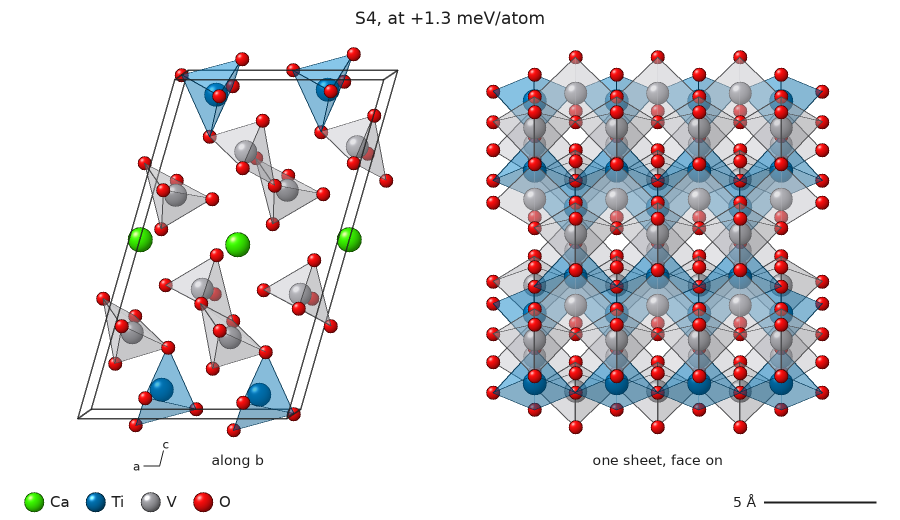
S4, at +1.3 meV/atom, seen along b (left) and as one sheet, face on (right), with its conventional cell outlined. Polyhedra are drawn round Ti and V, and the bonds of Ca are left out.

S5, with 44 atoms in the cell that was calculated:
P1; a 3.655, b 7.702, c 20.822, α 98.8, β 90.0, γ 103.6
Ca 0.015 0.533 0.912
Ca 0.425 0.356 0.140
Ti 0.391 0.279 0.550
Ti 0.213 0.938 0.652
Ti 0.430 0.365 0.406
Ti 0.236 0.975 0.389
V 0.330 0.164 0.963
V 0.833 0.177 0.749
V 0.700 0.903 0.873
V 0.051 0.527 0.652
V 0.053 0.610 0.504
V 0.602 0.706 0.302
V 0.110 0.723 0.088
V 0.739 0.984 0.179
O 0.495 0.485 0.635
O 0.293 0.087 0.591
O 0.931 0.359 0.558
O 0.588 0.678 0.873
O 0.301 0.110 0.735
O 0.438 0.379 0.950
O 0.804 0.112 0.942
O 0.121 0.702 0.708
O 0.220 0.942 0.897
O 0.098 0.706 0.589
O 0.111 0.728 0.010
O 0.720 0.943 0.798
O 0.907 0.331 0.696
O 0.899 0.306 0.819
O 0.721 0.946 0.669
O 0.218 0.941 0.155
O 0.002 0.508 0.101
O 0.635 0.775 0.109
O 0.331 0.168 0.345
O 0.137 0.777 0.315
O 0.141 0.787 0.470
O 0.959 0.422 0.427
O 0.851 0.208 0.177
O 0.515 0.535 0.501
O 0.329 0.162 0.041
O 0.336 0.172 0.465
O 0.522 0.546 0.351
O 0.723 0.950 0.255
O 0.708 0.918 0.389
O 0.543 0.587 0.230
Ca has 6 O at 2.31–2.37 Å; Ti has 5 or 6 O at 1.78–2.19 Å (uncounted ones from 2.28); V has 4 to 6 O at 1.60–2.17 Å (uncounted ones from 2.20); Ti–Ti contacts of 2.88 Å.
Volume 12.79 Å³/atom. Energy +2.5 meV/atom.
By those neighbours, the Ca polyhedra share edges with one another and form chains; the Ti polyhedra share corners and edges with one another and form chains; the V polyhedra share corners and edges with one another and form chains. All the bonds between cations and anions together form a three-dimensional network.

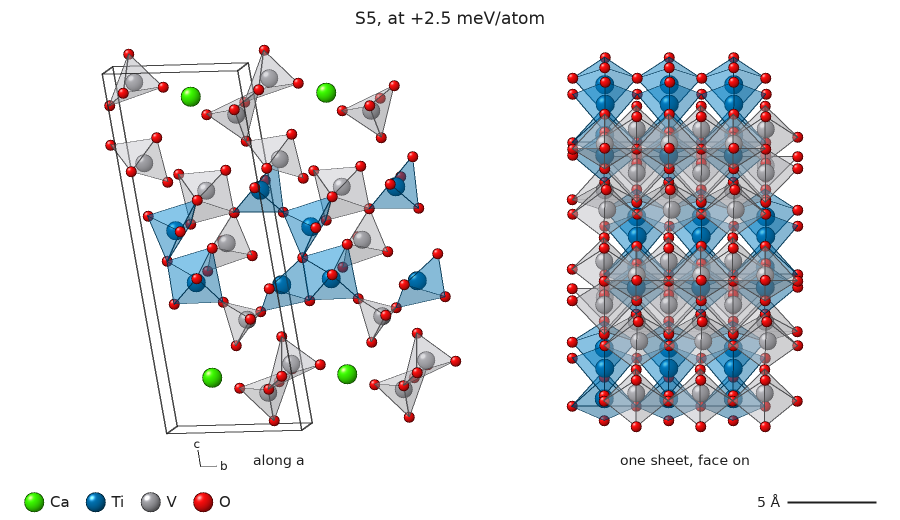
S5, at +2.5 meV/atom, seen along a (left) and as one sheet, face on (right), with its conventional cell outlined. Polyhedra are drawn round Ti and V, and the bonds of Ca are left out.

S6, with 44 atoms in the cell that was calculated:
P1; a 3.663, b 7.675, c 21.011, α 80.9, β 90.0, γ 76.2
Ca 0.512 0.476 0.915
Ca 0.930 0.641 0.140
Ti 0.329 0.842 0.758
Ti 0.732 0.085 0.657
Ti 0.939 0.622 0.406
Ti 0.736 0.026 0.389
V 0.831 0.839 0.967
V 0.887 0.727 0.551
V 0.203 0.095 0.875
V 0.501 0.498 0.649
V 0.562 0.373 0.500
V 0.106 0.288 0.301
V 0.615 0.273 0.089
V 0.244 0.013 0.180
O 0.989 0.522 0.623
O 0.799 0.903 0.587
O 0.424 0.652 0.558
O 0.093 0.315 0.881
O 0.801 0.899 0.732
O 0.940 0.621 0.957
O 0.303 0.894 0.947
O 0.608 0.296 0.700
O 0.727 0.047 0.896
O 0.605 0.287 0.581
O 0.617 0.269 0.012
O 0.214 0.074 0.798
O 0.424 0.652 0.697
O 0.403 0.694 0.826
O 0.227 0.049 0.658
O 0.722 0.057 0.157
O 0.506 0.489 0.101
O 0.141 0.220 0.109
O 0.835 0.828 0.349
O 0.641 0.217 0.314
O 0.651 0.197 0.465
O 0.462 0.575 0.426
O 0.356 0.788 0.178
O 0.023 0.453 0.496
O 0.827 0.846 0.044
O 0.841 0.817 0.469
O 0.025 0.450 0.349
O 0.228 0.045 0.255
O 0.211 0.076 0.388
O 0.046 0.408 0.229
Ca has 6 O at 2.27–2.37 Å; Ti has 5 or 6 O at 1.67–2.19 Å, not counting any longer bonds; V has 5 O at 1.61–2.19 Å (uncounted ones from 2.21); Ti–Ti contacts of 2.97 Å.
Volume 12.87 Å³/atom. Energy +3.6 meV/atom.
By those neighbours, the Ca polyhedra share edges with one another and form chains; the Ti polyhedra share corners and edges with one another and form chains; the V polyhedra share corners and edges with one another and form chains. All the bonds between cations and anions together form a three-dimensional network.

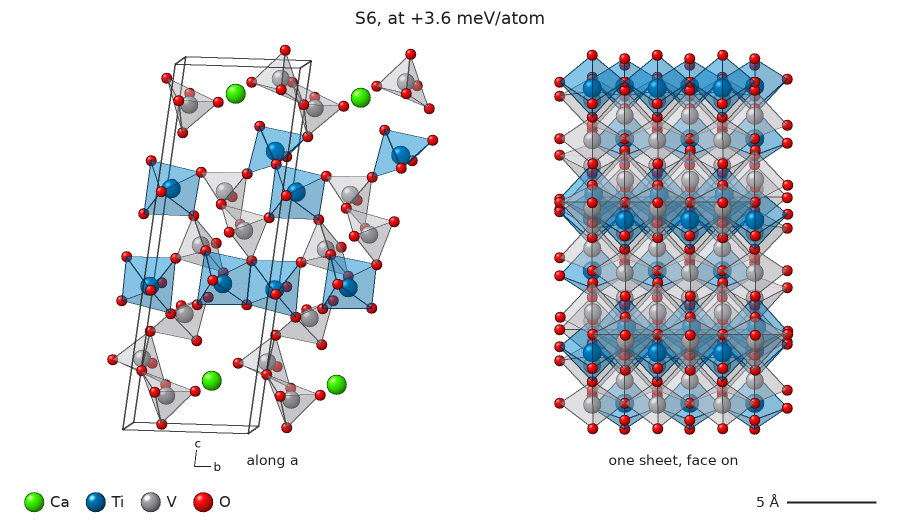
S6, at +3.6 meV/atom, seen along a (left) and as one sheet, face on (right), with its conventional cell outlined. Polyhedra are drawn round Ti and V, and the bonds of Ca are left out.

S7, with 44 atoms in the cell that was calculated:
C2/m; a 15.013, b 3.624, c 20.405, α 90.0, β 100.7, γ 90.0
Ca 4i 0.607 0.500 0.103
Ti 4i 0.726 0.500 0.375
Ti 4i 0.918 0.500 0.359
V 4i 0.881 0.500 0.058
V 4i 0.508 0.500 0.268
V 4i 0.649 0.000 0.475
V 4i 0.792 0.000 0.151
O 4i 0.710 0.000 0.397
O 4i 0.543 0.000 0.440
O 4i 0.685 0.500 0.470
O 4i 0.685 0.000 0.163
O 4i 0.978 0.500 0.281
O 4i 0.994 0.500 0.075
O 4i 0.789 0.500 0.119
O 4i 0.800 0.500 0.316
O 4i 0.863 0.000 0.077
O 4i 0.853 0.500 0.439
O 4i 0.650 0.000 0.024
O 4i 0.861 0.000 0.222
O 4i 0.613 0.500 0.316
O 4i 0.530 0.500 0.193
O 4i 0.946 0.000 0.359
Ca has 8 O at 2.36–2.69 Å; Ti has 5 or 6 O at 1.79–2.14 Å, not counting any longer bonds; V has 4 or 5 O at 1.61–2.02 Å, not counting any longer bonds; Ti–Ti contacts of 2.96 Å.
Volume 12.40 Å³/atom. Energy +4.7 meV/atom.
By those neighbours, the Ca polyhedra share faces with one another and form chains; the Ti polyhedra share corners and edges with one another and form chains; the V polyhedra share corners and edges with one another and form chains. All the bonds between cations and anions together form a three-dimensional network.

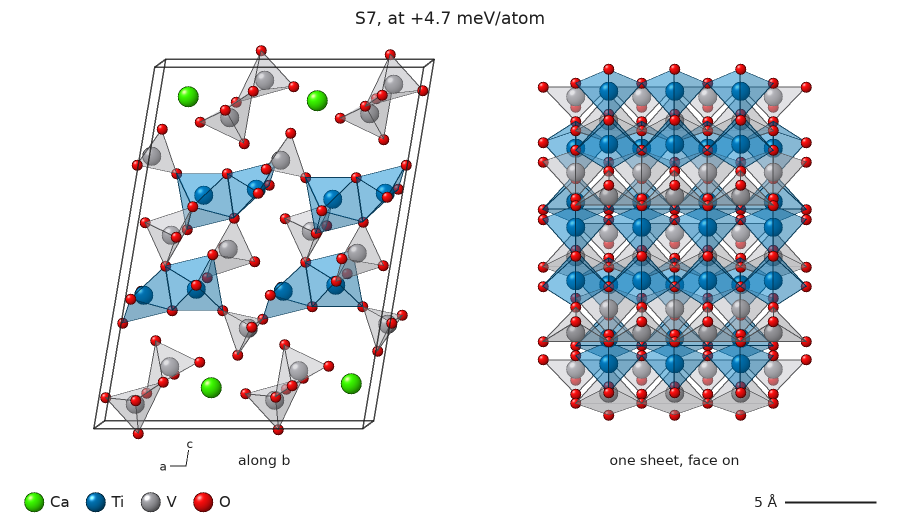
S7, at +4.7 meV/atom, seen along b (left) and as one sheet, face on (right), with its conventional cell outlined. Polyhedra are drawn round Ti and V, and the bonds of Ca are left out.

S8, with 44 atoms in the cell that was calculated:
C2; a 14.816, b 3.672, c 21.150, α 90.0, β 99.3, γ 90.0
Ca 4c 0.788 0.720 0.888
Ti 4c 0.605 0.719 0.731
Ti 4c 0.985 0.744 0.630
V 4c 0.607 0.220 0.941
V 4c 0.662 0.216 0.526
V 4c 0.980 0.220 0.849
V 4c 0.776 0.717 0.623
O 4c 0.766 0.217 0.598
O 4c 0.574 0.217 0.563
O 4c 0.701 0.717 0.533
O 4c 0.869 0.220 0.855
O 4c 0.577 0.219 0.706
O 4c 0.717 0.220 0.931
O 4c 0.580 0.720 0.922
O 4c 0.878 0.722 0.673
O 4c 0.505 0.220 0.869
O 4c 0.883 0.717 0.554
O 4c 0.896 0.720 0.982
O 4c 0.989 0.220 0.772
O 4c 0.700 0.717 0.671
O 4c 0.679 0.720 0.800
O 4c 0.501 0.720 0.632
Ca has 6 O at 2.26–2.37 Å; Ti has 5 or 6 O at 1.67–2.10 Å, not counting any longer bonds; V has 5 O at 1.63–2.05 Å, not counting any longer bonds.
Volume 12.90 Å³/atom. Energy +4.7 meV/atom.
By those neighbours, the Ca polyhedra share edges with one another and form chains; the Ti polyhedra share corners with one another and form chains; the V polyhedra share corners and edges with one another and form chains. All the bonds between cations and anions together form a three-dimensional network.

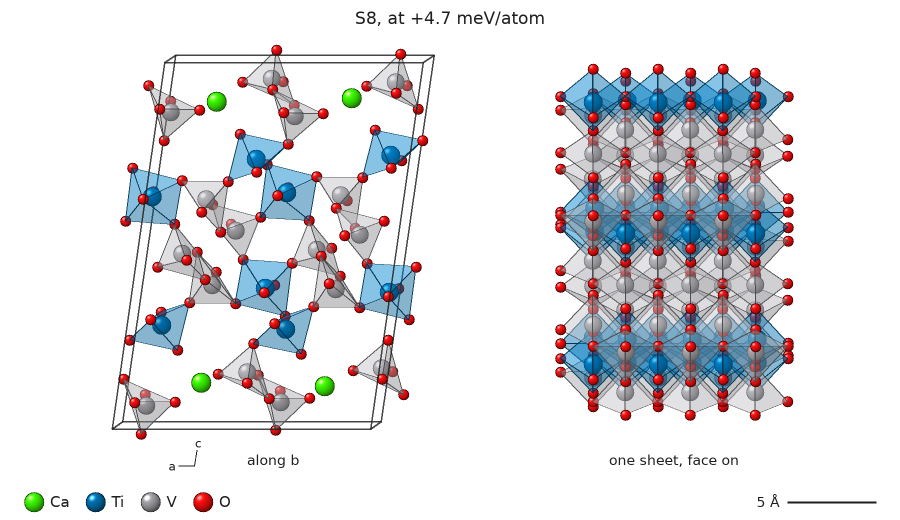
S8, at +4.7 meV/atom, seen along b (left) and as one sheet, face on (right), with its conventional cell outlined. Polyhedra are drawn round Ti and V, and the bonds of Ca are left out.

S9, with 44 atoms in the cell that was calculated:
P-1; a 3.639, b 7.692, c 20.307, α 98.5, β 95.1, γ 103.4
Ca 2i 0.999 0.891 0.605
Ti 2i 0.812 0.155 0.976
Ti 2i 0.937 0.496 0.874
V 2i 0.680 0.296 0.557
V 2i 0.269 0.254 0.773
V 2i 0.357 0.563 0.650
V 2i 0.099 0.901 0.869
O 2i 0.666 0.952 0.889
O 2i 0.892 0.349 0.937
O 2i 0.272 0.079 0.971
O 2i 0.478 0.791 0.664
O 2i 0.810 0.325 0.786
O 2i 0.589 0.090 0.578
O 2i 0.830 0.540 0.618
O 2i 0.992 0.733 0.808
O 2i 0.217 0.352 0.575
O 2i 0.089 0.730 0.932
O 2i 0.372 0.728 0.525
O 2i 0.356 0.490 0.720
O 2i 0.224 0.102 0.827
O 2i 0.168 0.127 0.699
O 2i 0.422 0.487 0.854
Ca has 8 O at 2.36–2.68 Å; Ti has 5 or 6 O at 1.77–2.20 Å, not counting any longer bonds; V has 5 O at 1.60–2.19 Å (uncounted ones from 2.22).
Volume 12.33 Å³/atom. Energy +5.6 meV/atom.
By those neighbours, the Ca polyhedra share faces with one another and form chains; the Ti polyhedra share corners and edges with one another and form sheets; the V polyhedra share corners and edges with one another and form chains. All the bonds between cations and anions together form a three-dimensional network.

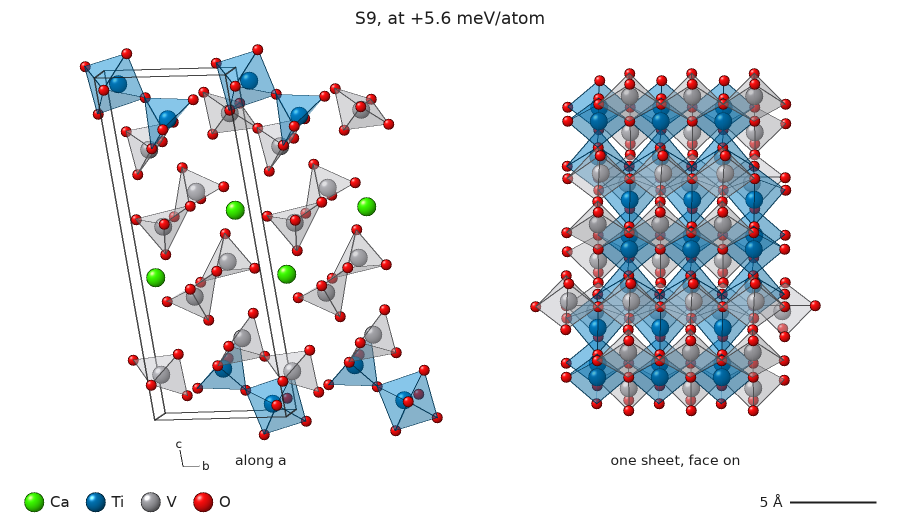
S9, at +5.6 meV/atom, seen along a (left) and as one sheet, face on (right), with its conventional cell outlined. Polyhedra are drawn round Ti and V, and the bonds of Ca are left out.

S10, with 44 atoms in the cell that was calculated:
P1; a 3.682, b 7.608, c 21.006, α 98.3, β 90.1, γ 103.9
Ca 0.010 0.534 0.912
Ca 0.425 0.363 0.137
Ti 0.181 0.926 0.658
Ti 0.040 0.596 0.503
Ti 0.607 0.723 0.294
Ti 0.238 0.940 0.399
V 0.325 0.163 0.963
V 0.830 0.183 0.749
V 0.384 0.273 0.551
V 0.697 0.908 0.872
V 0.068 0.535 0.652
V 0.107 0.726 0.084
V 0.430 0.376 0.403
V 0.733 0.978 0.176
O 0.495 0.491 0.637
O 0.299 0.107 0.596
O 0.925 0.355 0.562
O 0.584 0.681 0.874
O 0.295 0.112 0.737
O 0.434 0.382 0.950
O 0.800 0.113 0.942
O 0.129 0.712 0.710
O 0.218 0.949 0.894
O 0.092 0.711 0.594
O 0.112 0.738 0.007
O 0.715 0.945 0.797
O 0.904 0.338 0.697
O 0.896 0.313 0.819
O 0.721 0.959 0.668
O 0.209 0.930 0.156
O 0.996 0.506 0.093
O 0.633 0.779 0.103
O 0.330 0.175 0.356
O 0.131 0.771 0.320
O 0.137 0.788 0.464
O 0.941 0.397 0.429
O 0.844 0.200 0.169
O 0.501 0.517 0.502
O 0.323 0.158 0.040
O 0.327 0.159 0.477
O 0.508 0.531 0.355
O 0.723 0.958 0.253
O 0.714 0.938 0.389
O 0.536 0.580 0.225
Ca has 6 O at 2.25–2.37 Å; Ti has 5 or 6 O at 1.67–2.13 Å, not counting any longer bonds; V has 4 to 6 O at 1.62–2.17 Å (uncounted ones from 2.20); Ti–V contacts of 2.88 Å.
Volume 12.83 Å³/atom. Energy +7.4 meV/atom.
By those neighbours, the Ca polyhedra share edges with one another and form chains; the Ti polyhedra share corners with one another and form chains; the V polyhedra share corners and edges with one another and form chains. All the bonds between cations and anions together form a three-dimensional network.

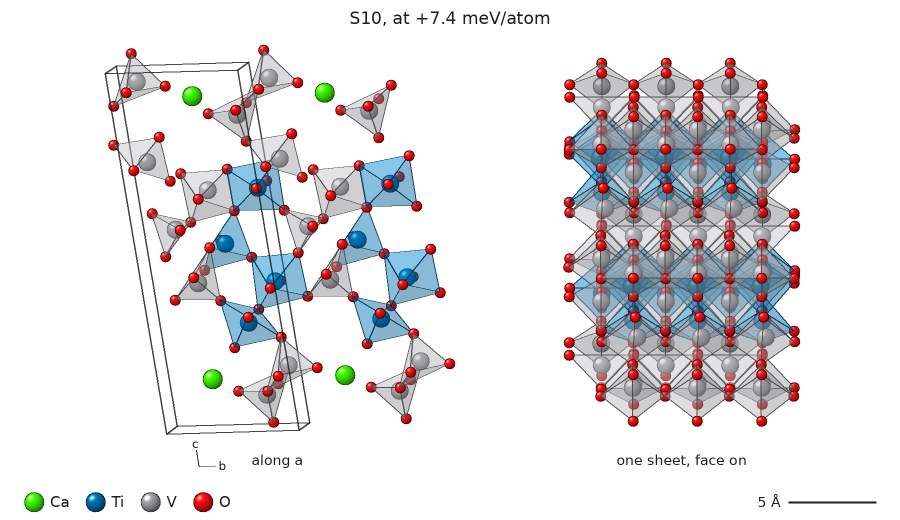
S10, at +7.4 meV/atom, seen along a (left) and as one sheet, face on (right), with its conventional cell outlined. Polyhedra are drawn round Ti and V, and the bonds of Ca are left out.

S11, with 44 atoms in the cell that was calculated:
P1; a 3.629, b 7.701, c 20.392, α 100.7, β 90.1, γ 103.5
Ca 0.606 0.712 0.604
Ca 0.392 0.284 0.396
Ti 0.731 0.961 0.875
Ti 0.918 0.336 0.860
Ti 0.841 0.187 0.024
Ti 0.066 0.627 0.128
V 0.877 0.259 0.556
V 0.508 0.519 0.769
V 0.156 0.811 0.977
V 0.291 0.084 0.650
V 0.496 0.484 0.229
V 0.120 0.736 0.442
V 0.235 0.041 0.130
V 0.707 0.914 0.350
O 0.211 0.922 0.897
O 0.051 0.601 0.942
O 0.693 0.885 0.974
O 0.184 0.869 0.662
O 0.978 0.458 0.782
O 0.990 0.485 0.575
O 0.788 0.077 0.618
O 0.801 0.101 0.814
O 0.359 0.222 0.575
O 0.853 0.211 0.936
O 0.150 0.796 0.524
O 0.361 0.223 0.721
O 0.613 0.729 0.817
O 0.528 0.560 0.693
O 0.447 0.396 0.859
O 0.211 0.922 0.382
O 0.007 0.510 0.423
O 0.638 0.773 0.423
O 0.189 0.919 0.187
O 0.022 0.539 0.215
O 0.959 0.419 0.066
O 0.778 0.064 0.111
O 0.813 0.127 0.335
O 0.305 0.115 0.032
O 0.846 0.197 0.474
O 0.153 0.799 0.065
O 0.396 0.277 0.176
O 0.636 0.771 0.279
O 0.569 0.637 0.147
O 0.467 0.430 0.302
Ca has 8 O at 2.33–2.70 Å; Ti has 5 or 6 O at 1.78–2.21 Å (uncounted ones from 2.29); V has 4 to 6 O at 1.60–2.17 Å (uncounted ones from 2.19); Ti–Ti contacts of 2.88 Å.
Volume 12.37 Å³/atom. Energy +7.5 meV/atom.
By those neighbours, the Ca polyhedra share faces with one another and form chains; the Ti polyhedra share corners and edges with one another and form chains; the V polyhedra share corners and edges with one another and form chains. All the bonds between cations and anions together form a three-dimensional network.

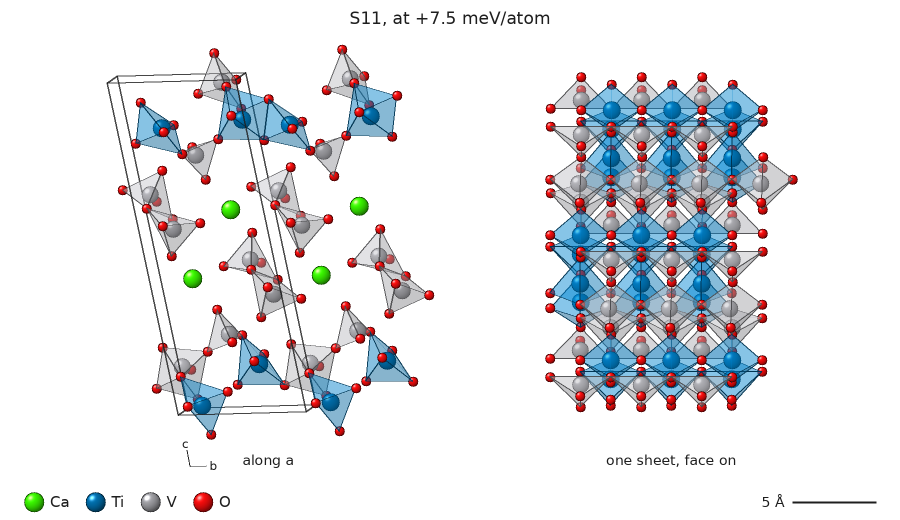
S11, at +7.5 meV/atom, seen along a (left) and as one sheet, face on (right), with its conventional cell outlined. Polyhedra are drawn round Ti and V, and the bonds of Ca are left out.

S12, with 22 atoms in the cell that was calculated:
C2; a 15.133, b 5.354, c 9.078, α 90.0, β 121.3, γ 90.0
Ca 2a 0.000 0.395 0.000
Ti 4c 0.074 0.509 0.397
V 4c 0.084 0.975 0.859
V 4c 0.781 0.018 0.338
O 4c 0.851 0.807 0.497
O 4c 0.379 0.549 0.944
O 4c 0.806 0.979 0.171
O 4c 0.180 0.305 0.574
O 2b 0.000 0.529 0.500
O 4c 0.653 0.987 0.266
O 4c 0.003 0.202 0.261
O 4c 0.027 0.680 0.819
Ca has 8 O at 2.37–2.56 Å; Ti has 6 O at 1.79–2.09 Å; V has 4 O at 1.62–1.81 Å.
Volume 14.28 Å³/atom. Energy +8.3 meV/atom.
By those neighbours, no two Ca share an anion; the Ti polyhedra share corners with one another and form isolated groups; the V polyhedra share corners with one another and form isolated groups. All the bonds between cations and anions together form a three-dimensional network.

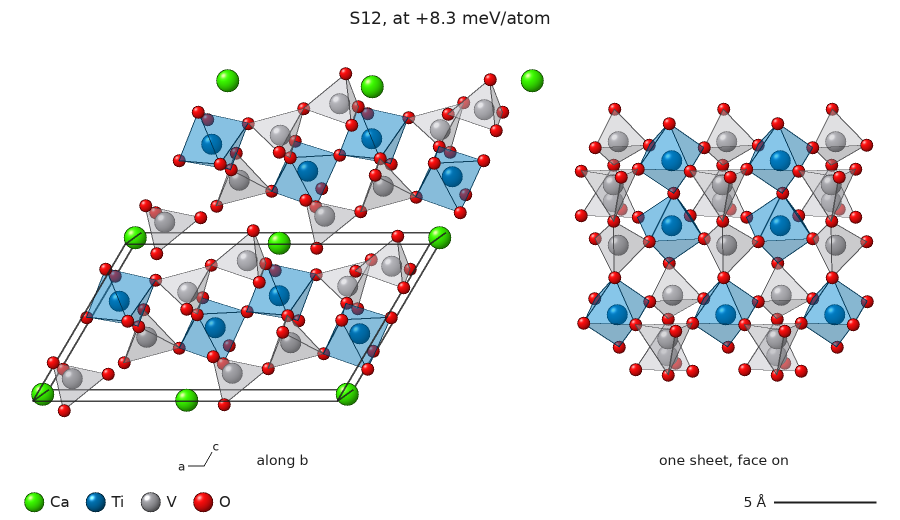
S12, at +8.3 meV/atom, seen along b (left) and as one sheet, face on (right), with its conventional cell outlined. Polyhedra are drawn round Ti and V, and the bonds of Ca are left out.

S13, with 44 atoms in the cell that was calculated:
P1; a 3.691, b 7.584, c 20.876, α 98.9, β 90.0, γ 103.8
Ca 0.071 0.588 0.886
Ca 0.486 0.420 0.113
Ti 0.450 0.332 0.525
Ti 0.257 0.990 0.627
Ti 0.096 0.638 0.476
Ti 0.670 0.784 0.272
V 0.386 0.220 0.938
V 0.889 0.235 0.722
V 0.758 0.962 0.847
V 0.120 0.589 0.626
V 0.169 0.785 0.061
V 0.487 0.417 0.372
V 0.217 0.002 0.382
V 0.795 0.038 0.154
O 0.554 0.541 0.608
O 0.349 0.142 0.565
O 0.990 0.415 0.530
O 0.644 0.734 0.848
O 0.357 0.167 0.709
O 0.496 0.440 0.926
O 0.862 0.171 0.918
O 0.189 0.761 0.684
O 0.278 0.003 0.870
O 0.152 0.762 0.565
O 0.173 0.792 0.983
O 0.776 0.999 0.772
O 0.961 0.386 0.668
O 0.957 0.368 0.792
O 0.779 0.004 0.643
O 0.271 0.991 0.134
O 0.059 0.564 0.071
O 0.696 0.839 0.081
O 0.386 0.225 0.321
O 0.200 0.845 0.301
O 0.194 0.849 0.436
O 0.004 0.451 0.399
O 0.906 0.261 0.148
O 0.567 0.578 0.472
O 0.383 0.214 0.016
O 0.392 0.217 0.439
O 0.574 0.589 0.329
O 0.786 0.019 0.232
O 0.780 0.007 0.371
O 0.599 0.643 0.201
Ca has 6 O at 2.26–2.37 Å; Ti has 5 or 6 O at 1.67–2.22 Å (uncounted ones from 2.26); V has 5 or 6 O at 1.62–2.18 Å (uncounted ones from 2.20); Ti–V contacts of 2.95 Å.
Volume 12.73 Å³/atom. Energy +8.4 meV/atom.
By those neighbours, the Ca polyhedra share edges with one another and form chains; the Ti polyhedra share corners with one another and form chains and sheets; the V polyhedra share corners and edges with one another and form chains. All the bonds between cations and anions together form a three-dimensional network.

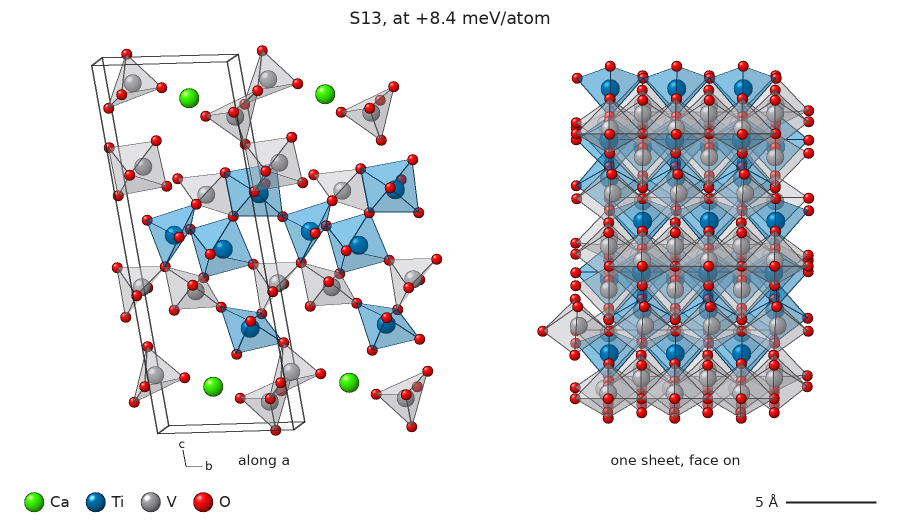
S13, at +8.4 meV/atom, seen along a (left) and as one sheet, face on (right), with its conventional cell outlined. Polyhedra are drawn round Ti and V, and the bonds of Ca are left out.

S14, with 44 atoms in the cell that was calculated:
P1; a 3.670, b 7.643, c 20.957, α 98.7, β 90.0, γ 103.8
Ca 0.482 0.421 0.112
Ca 0.066 0.589 0.886
Ti 0.665 0.785 0.270
Ti 0.262 0.029 0.371
Ti 0.445 0.336 0.524
Ti 0.264 0.996 0.626
V 0.162 0.782 0.059
V 0.103 0.662 0.478
V 0.789 0.037 0.151
V 0.488 0.434 0.377
V 0.886 0.234 0.723
V 0.382 0.220 0.937
V 0.108 0.582 0.625
V 0.753 0.961 0.846
O 0.005 0.465 0.404
O 0.190 0.839 0.442
O 0.567 0.589 0.473
O 0.900 0.257 0.144
O 0.193 0.841 0.294
O 0.053 0.563 0.069
O 0.689 0.835 0.079
O 0.383 0.238 0.324
O 0.265 0.988 0.130
O 0.390 0.226 0.442
O 0.380 0.216 0.015
O 0.780 0.017 0.228
O 0.570 0.594 0.331
O 0.591 0.636 0.201
O 0.765 0.986 0.368
O 0.273 0.002 0.870
O 0.490 0.437 0.924
O 0.856 0.168 0.916
O 0.175 0.762 0.680
O 0.355 0.169 0.709
O 0.347 0.146 0.567
O 0.551 0.546 0.609
O 0.640 0.735 0.847
O 0.986 0.420 0.533
O 0.167 0.792 0.981
O 0.152 0.764 0.562
O 0.961 0.390 0.670
O 0.772 0.000 0.772
O 0.775 0.005 0.643
O 0.953 0.363 0.792
Ca has 6 O at 2.25–2.37 Å; Ti has 5 or 6 O at 1.68–2.21 Å (uncounted ones from 2.30); V has 5 or 6 O at 1.62–2.18 Å (uncounted ones from 2.21).
Volume 12.81 Å³/atom. Energy +8.8 meV/atom.
By those neighbours, the Ca polyhedra share edges with one another and form chains; the Ti polyhedra share corners with one another and form chains; the V polyhedra share corners and edges with one another and form chains. All the bonds between cations and anions together form a three-dimensional network.

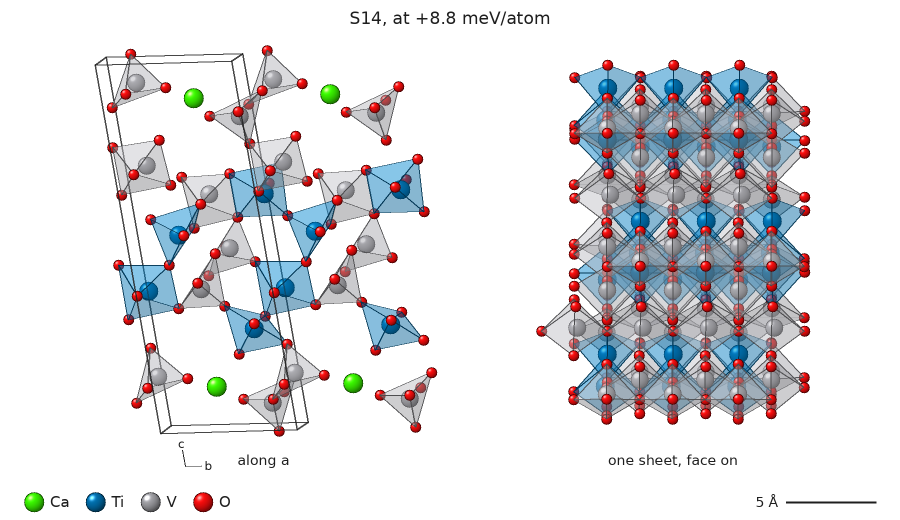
S14, at +8.8 meV/atom, seen along a (left) and as one sheet, face on (right), with its conventional cell outlined. Polyhedra are drawn round Ti and V, and the bonds of Ca are left out.

S15, with 44 atoms in the cell that was calculated:
P1; a 3.673, b 7.671, c 20.799, α 99.0, β 90.0, γ 103.6
Ca 0.013 0.533 0.912
Ca 0.423 0.355 0.139
Ti 0.401 0.304 0.547
Ti 0.050 0.614 0.502
Ti 0.423 0.358 0.403
Ti 0.229 0.954 0.394
V 0.325 0.161 0.961
V 0.824 0.172 0.748
V 0.697 0.900 0.870
V 0.055 0.539 0.658
V 0.267 0.946 0.647
V 0.598 0.703 0.301
V 0.108 0.723 0.087
V 0.737 0.983 0.178
O 0.493 0.492 0.641
O 0.302 0.090 0.595
O 0.928 0.361 0.562
O 0.584 0.676 0.872
O 0.288 0.095 0.731
O 0.433 0.376 0.947
O 0.799 0.108 0.941
O 0.117 0.689 0.721
O 0.217 0.941 0.894
O 0.096 0.719 0.599
O 0.111 0.729 0.009
O 0.715 0.938 0.795
O 0.897 0.319 0.695
O 0.894 0.303 0.818
O 0.712 0.936 0.663
O 0.215 0.940 0.155
O 0.000 0.506 0.099
O 0.634 0.774 0.107
O 0.322 0.158 0.349
O 0.132 0.772 0.315
O 0.145 0.804 0.467
O 0.954 0.420 0.425
O 0.849 0.208 0.175
O 0.509 0.531 0.506
O 0.326 0.160 0.039
O 0.334 0.172 0.469
O 0.516 0.538 0.347
O 0.721 0.951 0.254
O 0.702 0.914 0.386
O 0.542 0.589 0.228
Ca has 6 O at 2.30–2.39 Å; Ti has 5 or 6 O at 1.69–2.21 Å, not counting any longer bonds; V has 5 O at 1.59–2.16 Å (uncounted ones from 2.21); Ti–Ti contacts of 2.99 Å.
Volume 12.78 Å³/atom. Energy +8.9 meV/atom.
By those neighbours, the Ca polyhedra share edges with one another and form chains; the Ti polyhedra share corners and edges with one another and form sheets; the V polyhedra share corners and edges with one another and form chains and sheets. All the bonds between cations and anions together form a three-dimensional network.

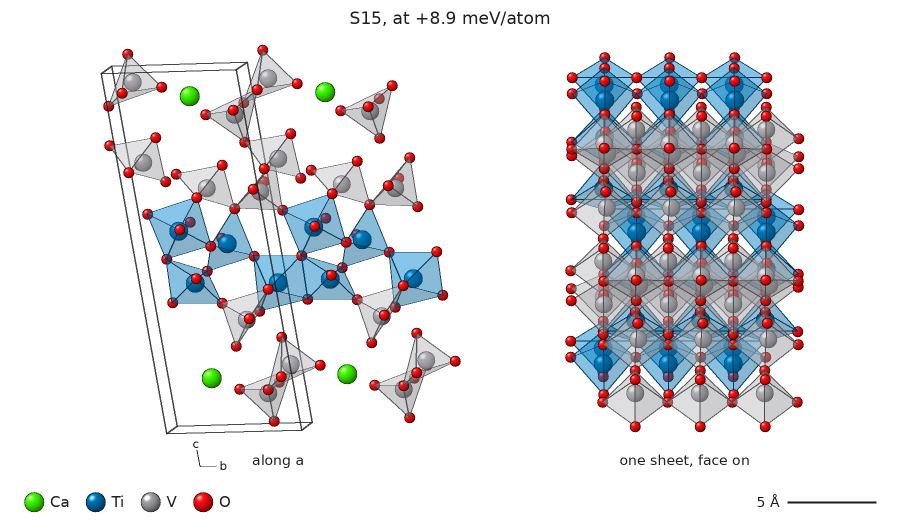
S15, at +8.9 meV/atom, seen along a (left) and as one sheet, face on (right), with its conventional cell outlined. Polyhedra are drawn round Ti and V, and the bonds of Ca are left out.

S16, with 44 atoms in the cell that was calculated:
Cm; a 14.862, b 3.651, c 21.153, α 90.0, β 99.4, γ 90.0
Ca 2a 0.007 0.500 0.916
Ca 2a 0.433 0.500 0.142
Ti 2a 0.197 0.000 0.878
Ti 2a 0.210 0.500 0.655
Ti 2a 0.445 0.500 0.406
Ti 2a 0.243 0.500 0.389
V 2a 0.322 0.500 0.972
V 2a 0.314 0.000 0.759
V 2a 0.390 0.500 0.550
V 2a 0.002 0.500 0.650
V 2a 0.070 0.500 0.500
V 2a 0.111 0.000 0.301
V 2a 0.117 0.500 0.088
V 2a 0.246 0.000 0.181
O 2a 0.491 0.500 0.623
O 2a 0.300 0.500 0.585
O 2a 0.428 0.000 0.558
O 2a 0.083 0.000 0.885
O 2a 0.307 0.500 0.731
O 2a 0.428 0.500 0.956
O 2a 0.288 0.000 0.958
O 2a 0.107 0.500 0.699
O 2a 0.230 0.500 0.890
O 2a 0.114 0.500 0.580
O 2a 0.115 0.500 0.011
O 2a 0.216 0.000 0.790
O 2a 0.428 0.000 0.698
O 2a 0.393 0.000 0.821
O 2a 0.234 0.000 0.661
O 2a 0.222 0.500 0.159
O 2a 0.009 0.500 0.102
O 2a 0.145 0.000 0.108
O 2a 0.342 0.500 0.349
O 2a 0.146 0.500 0.314
O 2a 0.158 0.500 0.465
O 2a 0.468 0.000 0.426
O 2a 0.359 0.000 0.178
O 2a 0.031 0.000 0.495
O 2a 0.327 0.500 0.050
O 2a 0.347 0.500 0.468
O 2a 0.031 0.000 0.349
O 2a 0.232 0.000 0.256
O 2a 0.217 0.000 0.388
O 2a 0.050 0.000 0.230
Ca has 6 O at 2.30–2.40 Å; Ti has 5 or 6 O at 1.72–2.18 Å, not counting any longer bonds; V has 4 or 5 O at 1.61–2.16 Å (uncounted ones from 2.21); Ti–Ti contacts of 2.97 Å.
Volume 12.87 Å³/atom. Energy +9.0 meV/atom.
By those neighbours, the Ca polyhedra share edges with one another and form chains; the Ti polyhedra share corners and edges with one another and form chains; the V polyhedra share corners and edges with one another and form chains. All the bonds between cations and anions together form a three-dimensional network.

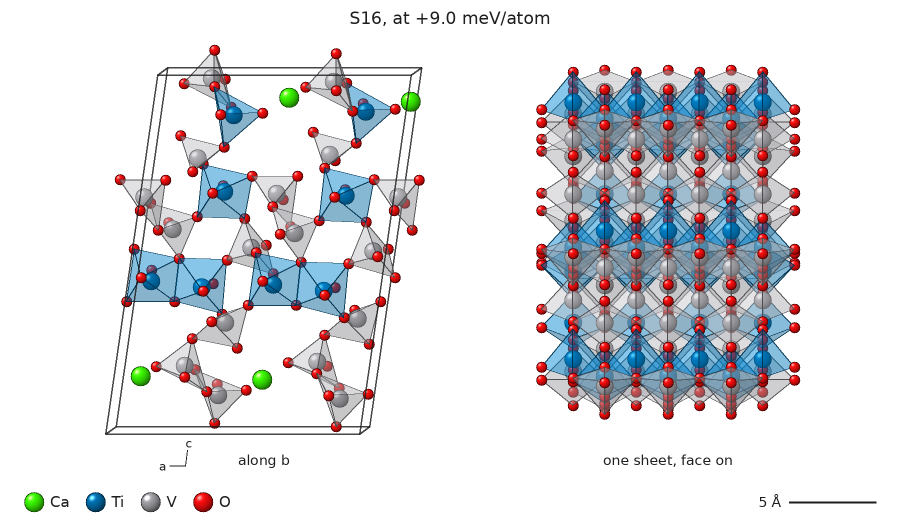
S16, at +9.0 meV/atom, seen along b (left) and as one sheet, face on (right), with its conventional cell outlined. Polyhedra are drawn round Ti and V, and the bonds of Ca are left out.

S17, with 44 atoms in the cell that was calculated:
P1; a 3.685, b 7.621, c 20.787, α 98.5, β 90.2, γ 103.9
Ca 0.482 0.404 0.113
Ca 0.071 0.586 0.885
Ti 0.104 0.664 0.473
Ti 0.470 0.405 0.380
Ti 0.450 0.342 0.526
Ti 0.260 0.995 0.626
V 0.169 0.779 0.063
V 0.659 0.758 0.275
V 0.798 0.035 0.156
V 0.351 0.017 0.371
V 0.891 0.238 0.721
V 0.388 0.218 0.938
V 0.117 0.595 0.624
V 0.758 0.960 0.847
O 0.005 0.465 0.394
O 0.199 0.855 0.433
O 0.563 0.581 0.471
O 0.911 0.261 0.153
O 0.198 0.833 0.295
O 0.060 0.561 0.077
O 0.696 0.833 0.083
O 0.374 0.199 0.321
O 0.277 0.993 0.133
O 0.393 0.217 0.438
O 0.384 0.208 0.016
O 0.782 0.001 0.232
O 0.579 0.600 0.324
O 0.602 0.637 0.203
O 0.777 0.991 0.365
O 0.278 0.000 0.871
O 0.497 0.437 0.926
O 0.864 0.171 0.917
O 0.185 0.763 0.683
O 0.358 0.170 0.709
O 0.350 0.150 0.565
O 0.554 0.546 0.608
O 0.644 0.733 0.849
O 0.988 0.417 0.529
O 0.169 0.782 0.985
O 0.153 0.769 0.564
O 0.963 0.391 0.667
O 0.776 0.999 0.773
O 0.778 0.008 0.643
O 0.958 0.367 0.791
Ca has 6 O at 2.30–2.37 Å; Ti has 5 or 6 O at 1.75–2.25 Å (uncounted ones from 2.32); V has 5 or 6 O at 1.62–2.16 Å (uncounted ones from 2.19); Ti–V contacts of 2.86–2.96 Å.
Volume 12.73 Å³/atom. Energy +9.3 meV/atom.
By those neighbours, the Ca polyhedra share edges with one another and form chains; the Ti polyhedra share corners and edges with one another and form sheets; the V polyhedra share corners and edges with one another and form chains. All the bonds between cations and anions together form a three-dimensional network.

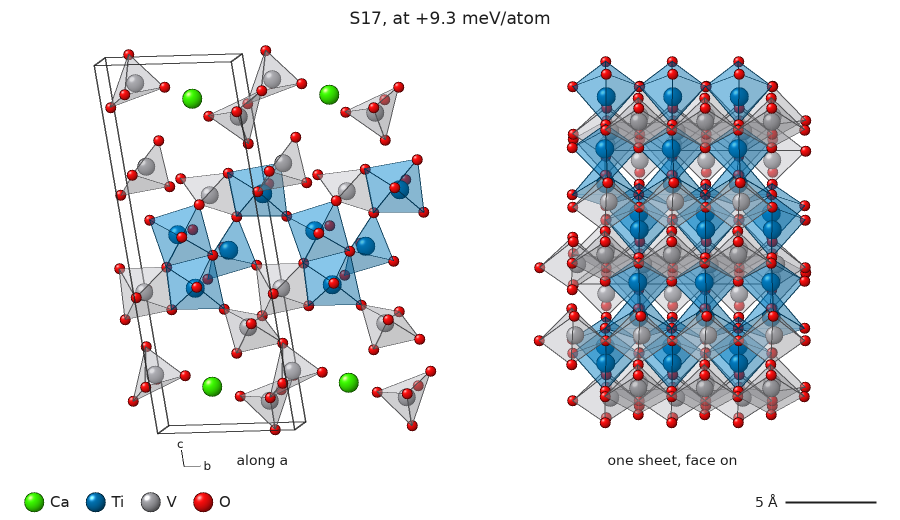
S17, at +9.3 meV/atom, seen along a (left) and as one sheet, face on (right), with its conventional cell outlined. Polyhedra are drawn round Ti and V, and the bonds of Ca are left out.

S18, with 44 atoms in the cell that was calculated:
P1; a 5.051, b 7.266, c 15.256, α 96.1, β 91.6, γ 109.3
Ca 0.121 0.684 0.511
Ca 0.680 0.154 0.492
Ti 0.380 0.738 0.924
Ti 0.188 0.746 0.757
Ti 0.445 0.102 0.059
Ti 0.923 0.229 0.942
V 0.621 0.552 0.649
V 0.181 0.284 0.357
V 0.174 0.566 0.223
V 0.662 0.257 0.774
V 0.128 0.066 0.647
V 0.677 0.773 0.357
V 0.930 0.608 0.052
V 0.657 0.073 0.230
O 0.852 0.139 0.635
O 0.934 0.796 0.662
O 0.111 0.366 0.457
O 0.684 0.473 0.549
O 0.955 0.703 0.366
O 0.863 0.043 0.340
O 0.398 0.146 0.184
O 0.945 0.325 0.262
O 0.231 0.820 0.051
O 0.109 0.810 0.867
O 0.773 0.009 0.139
O 0.616 0.003 0.959
O 0.678 0.662 0.005
O 0.470 0.676 0.814
O 0.381 0.014 0.735
O 0.365 0.651 0.638
O 0.401 0.314 0.685
O 0.582 0.815 0.459
O 0.225 0.024 0.546
O 0.429 0.186 0.368
O 0.402 0.525 0.322
O 0.908 0.637 0.174
O 0.448 0.820 0.261
O 0.757 0.327 0.048
O 0.563 0.322 0.867
O 0.299 0.495 0.137
O 0.102 0.506 0.955
O 0.187 0.164 0.999
O 0.929 0.180 0.816
O 0.875 0.498 0.734
Ca has 7 O at 2.32–2.67 Å; Ti has 5 or 6 O at 1.77–2.19 Å, not counting any longer bonds; V has 5 O at 1.59–2.03 Å, not counting any longer bonds; Ti–Ti contacts of 2.71–2.99 Å; Ti–V contacts of 2.85–2.92 Å.
Volume 11.91 Å³/atom. Energy +9.3 meV/atom.
By those neighbours, the Ca polyhedra share edges with one another and form chains; the Ti polyhedra share corners and edges with one another and form sheets; the V polyhedra share corners and edges with one another and form chains. All the bonds between cations and anions together form a three-dimensional network.

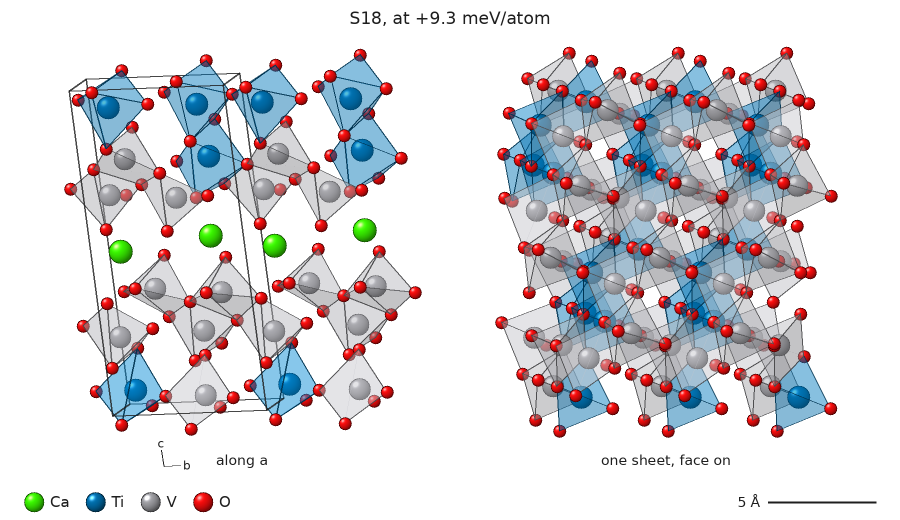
S18, at +9.3 meV/atom, seen along a (left) and as one sheet, face on (right), with its conventional cell outlined. Polyhedra are drawn round Ti and V, and the bonds of Ca are left out.

S19, with 44 atoms in the cell that was calculated:
P1; a 3.676, b 7.607, c 20.965, α 81.0, β 90.0, γ 76.2
Ca 0.514 0.475 0.915
Ca 0.929 0.641 0.140
Ti 0.331 0.839 0.756
Ti 0.897 0.703 0.549
Ti 0.933 0.630 0.406
Ti 0.736 0.025 0.390
V 0.830 0.842 0.966
V 0.204 0.096 0.873
V 0.505 0.483 0.654
V 0.780 0.061 0.647
V 0.555 0.380 0.502
V 0.104 0.290 0.301
V 0.614 0.273 0.088
V 0.242 0.014 0.180
O 0.992 0.511 0.628
O 0.800 0.911 0.594
O 0.428 0.641 0.558
O 0.093 0.318 0.879
O 0.800 0.903 0.727
O 0.940 0.623 0.955
O 0.302 0.899 0.946
O 0.608 0.282 0.702
O 0.728 0.048 0.892
O 0.606 0.281 0.584
O 0.618 0.265 0.010
O 0.214 0.076 0.795
O 0.425 0.646 0.700
O 0.403 0.701 0.827
O 0.216 0.072 0.655
O 0.720 0.059 0.157
O 0.504 0.492 0.099
O 0.139 0.222 0.108
O 0.833 0.830 0.346
O 0.639 0.221 0.314
O 0.645 0.204 0.466
O 0.461 0.575 0.427
O 0.355 0.788 0.176
O 0.016 0.462 0.500
O 0.827 0.848 0.043
O 0.837 0.824 0.466
O 0.023 0.451 0.350
O 0.226 0.045 0.255
O 0.209 0.078 0.388
O 0.045 0.411 0.230
Ca has 6 O at 2.28–2.37 Å; Ti has 5 or 6 O at 1.66–2.24 Å, not counting any longer bonds; V has 4 to 6 O at 1.61–2.15 Å (uncounted ones from 2.19); Ti–Ti contacts of 2.88 Å.
Volume 12.77 Å³/atom. Energy +9.5 meV/atom.

S20, with 44 atoms in the cell that was calculated:
P1; a 3.673, b 7.638, c 20.905, α 98.3, β 90.1, γ 103.8
Ca 0.208 0.462 0.087
Ca 0.803 0.647 0.861
Ti 0.036 0.071 0.341
Ti 0.176 0.394 0.497
Ti 0.799 0.641 0.594
Ti 0.009 0.063 0.607
V 0.895 0.835 0.037
V 0.389 0.812 0.250
V 0.834 0.722 0.449
V 0.523 0.092 0.128
V 0.152 0.460 0.348
V 0.631 0.304 0.700
V 0.117 0.275 0.912
V 0.489 0.019 0.820
O 0.725 0.507 0.363
O 0.920 0.890 0.405
O 0.295 0.643 0.438
O 0.636 0.317 0.126
O 0.924 0.884 0.263
O 0.786 0.617 0.050
O 0.003 0.052 0.104
O 0.090 0.284 0.289
O 0.420 0.886 0.058
O 0.126 0.285 0.405
O 0.113 0.267 0.990
O 0.504 0.052 0.202
O 0.315 0.657 0.302
O 0.324 0.685 0.180
O 0.497 0.035 0.333
O 0.010 0.062 0.844
O 0.226 0.494 0.901
O 0.591 0.224 0.892
O 0.904 0.848 0.645
O 0.097 0.236 0.686
O 0.080 0.202 0.534
O 0.272 0.588 0.574
O 0.376 0.794 0.824
O 0.717 0.478 0.496
O 0.898 0.841 0.960
O 0.890 0.833 0.525
O 0.714 0.473 0.654
O 0.506 0.053 0.745
O 0.528 0.099 0.615
O 0.686 0.415 0.773
Ca has 6 O at 2.31–2.38 Å; Ti has 5 or 6 O at 1.71–2.23 Å, not counting any longer bonds; V has 5 or 6 O at 1.62–2.19 Å (uncounted ones from 2.21); Ti–V contacts of 2.88 Å.
Volume 12.80 Å³/atom. Energy +9.6 meV/atom.

S21, with 44 atoms in the cell that was calculated:
P1; a 3.688, b 7.624, c 20.929, α 81.2, β 90.0, γ 76.1
Ca 0.977 0.531 0.088
Ca 0.563 0.365 0.862
Ti 0.594 0.298 0.451
Ti 0.941 0.605 0.496
Ti 0.381 0.728 0.704
Ti 0.798 0.951 0.599
V 0.663 0.160 0.037
V 0.151 0.172 0.250
V 0.291 0.902 0.128
V 0.023 0.538 0.342
V 0.713 0.941 0.350
V 0.882 0.725 0.915
V 0.555 0.375 0.597
V 0.256 0.979 0.823
O 0.502 0.493 0.357
O 0.680 0.089 0.401
O 0.062 0.364 0.436
O 0.404 0.676 0.126
O 0.691 0.095 0.267
O 0.554 0.377 0.051
O 0.189 0.107 0.058
O 0.920 0.696 0.281
O 0.770 0.943 0.106
O 0.884 0.718 0.401
O 0.876 0.736 0.993
O 0.273 0.938 0.203
O 0.076 0.319 0.304
O 0.085 0.305 0.181
O 0.270 0.933 0.335
O 0.780 0.931 0.844
O 0.992 0.505 0.906
O 0.356 0.778 0.896
O 0.655 0.178 0.647
O 0.857 0.776 0.679
O 0.847 0.795 0.533
O 0.040 0.406 0.570
O 0.145 0.200 0.830
O 0.479 0.527 0.495
O 0.664 0.158 0.960
O 0.662 0.164 0.526
O 0.476 0.534 0.644
O 0.265 0.961 0.746
O 0.276 0.940 0.610
O 0.453 0.583 0.774
Ca has 6 O at 2.24–2.38 Å; Ti has 5 or 6 O at 1.68–2.24 Å (uncounted ones from 2.32); V has 4 to 6 O at 1.60–2.18 Å (uncounted ones from 2.25).
Volume 12.82 Å³/atom. Energy +9.9 meV/atom.

S22, with 44 atoms in the cell that was calculated:
P1; a 3.659, b 7.603, c 21.275, α 80.8, β 90.0, γ 76.1
Ca 0.507 0.430 0.888
Ca 0.940 0.562 0.111
Ti 0.323 0.797 0.732
Ti 0.726 0.037 0.631
Ti 0.734 0.970 0.371
Ti 0.248 0.945 0.149
V 0.827 0.790 0.943
V 0.878 0.684 0.527
V 0.201 0.043 0.849
V 0.493 0.454 0.623
V 0.556 0.326 0.475
V 0.133 0.175 0.268
V 0.625 0.194 0.054
V 0.945 0.550 0.376
O 0.983 0.474 0.598
O 0.790 0.861 0.563
O 0.417 0.606 0.533
O 0.090 0.265 0.855
O 0.795 0.852 0.706
O 0.936 0.571 0.931
O 0.298 0.849 0.924
O 0.599 0.250 0.673
O 0.728 0.989 0.868
O 0.599 0.241 0.554
O 0.620 0.204 0.977
O 0.208 0.028 0.772
O 0.416 0.608 0.671
O 0.398 0.647 0.800
O 0.221 0.004 0.633
O 0.715 0.012 0.137
O 0.517 0.408 0.070
O 0.158 0.126 0.069
O 0.839 0.763 0.329
O 0.640 0.162 0.295
O 0.647 0.146 0.440
O 0.454 0.532 0.403
O 0.363 0.715 0.142
O 0.018 0.403 0.467
O 0.827 0.790 0.020
O 0.834 0.774 0.447
O 0.019 0.403 0.328
O 0.231 0.979 0.237
O 0.213 0.015 0.365
O 0.053 0.335 0.205
Ca has 6 O at 2.25–2.39 Å; Ti has 5 or 6 O at 1.67–2.10 Å, not counting any longer bonds; V has 4 or 5 O at 1.61–2.05 Å, not counting any longer bonds.
Volume 12.88 Å³/atom. Energy +10.0 meV/atom.

S23, with 22 atoms in the cell that was calculated:
Cm; a 9.959, b 3.680, c 16.466, α 90.0, β 105.8, γ 90.0
Ca 2a 0.262 0.000 0.498
Ti 2a 0.765 0.000 0.982
Ti 2a 0.083 0.000 0.053
V 2a 0.511 0.000 0.782
V 2a 0.530 0.500 0.637
V 2a 0.488 0.000 0.354
V 2a 0.528 0.500 0.212
O 2a 0.681 0.500 0.617
O 2a 0.506 0.000 0.662
O 2a 0.613 0.000 0.445
O 2a 0.404 0.500 0.545
O 2a 0.336 0.000 0.374
O 2a 0.504 0.500 0.326
O 2a 0.177 0.000 0.189
O 2a 0.510 0.000 0.239
O 2a 0.125 0.500 0.058
O 2a 0.642 0.000 0.878
O 2a 0.422 0.500 0.113
O 2a 0.935 0.000 0.961
O 2a 0.243 0.000 0.006
O 2a 0.864 0.500 0.802
O 2a 0.530 0.500 0.755
Ca has 6 O at 2.32–2.38 Å; Ti has 5 or 6 O at 1.80–2.19 Å, not counting any longer bonds; V has 5 O at 1.58–1.98 Å, not counting any longer bonds; Ti–Ti contacts of 3.03 Å; Ti–V contacts of 2.83 Å.
Volume 13.20 Å³/atom. Energy +10.1 meV/atom.

S24, with 44 atoms in the cell that was calculated:
P1; a 5.309, b 7.359, c 15.953, α 83.4, β 89.3, γ 69.7
Ca 0.983 0.880 0.494
Ca 0.964 0.384 0.501
Ti 0.452 0.892 0.982
Ti 0.886 0.015 0.053
Ti 0.454 0.391 0.981
Ti 0.887 0.515 0.052
V 0.758 0.865 0.783
V 0.575 0.697 0.637
V 0.379 0.067 0.354
V 0.154 0.908 0.213
V 0.764 0.364 0.782
V 0.578 0.196 0.637
V 0.380 0.566 0.354
V 0.160 0.407 0.212
O 0.253 0.776 0.616
O 0.638 0.924 0.664
O 0.218 0.092 0.445
O 0.739 0.173 0.545
O 0.701 0.976 0.374
O 0.306 0.842 0.328
O 0.832 0.995 0.189
O 0.217 0.135 0.239
O 0.809 0.284 0.057
O 0.592 0.883 0.878
O 0.271 0.404 0.112
O 0.090 0.987 0.961
O 0.519 0.119 0.006
O 0.071 0.781 0.801
O 0.693 0.637 0.755
O 0.257 0.288 0.617
O 0.662 0.420 0.660
O 0.220 0.577 0.445
O 0.734 0.687 0.544
O 0.703 0.486 0.375
O 0.329 0.337 0.324
O 0.837 0.494 0.189
O 0.218 0.637 0.239
O 0.807 0.784 0.058
O 0.595 0.381 0.878
O 0.267 0.905 0.113
O 0.091 0.488 0.961
O 0.520 0.619 0.006
O 0.076 0.282 0.802
O 0.697 0.138 0.755
Ca has 6 O at 2.31–2.38 Å; Ti has 5 or 6 O at 1.80–2.19 Å, not counting any longer bonds; V has 5 O at 1.58–1.98 Å, not counting any longer bonds; Ti–Ti contacts of 3.03 Å; Ti–V contacts of 2.83 Å.
Volume 13.19 Å³/atom. Energy +10.1 meV/atom.

S26, with 44 atoms in the cell that was calculated:
P1; a 5.258, b 7.314, c 16.390, α 90.0, β 94.4, γ 110.3
Ca 0.567 0.893 0.517
Ca 0.518 0.379 0.502
Ti 0.927 0.732 0.028
Ti 0.540 0.886 0.927
Ti 0.931 0.233 0.030
Ti 0.540 0.384 0.927
V 0.224 0.807 0.231
V 0.099 0.525 0.373
V 0.994 0.746 0.644
V 0.741 0.936 0.768
V 0.240 0.309 0.233
V 0.092 0.023 0.374
V 0.998 0.252 0.643
V 0.754 0.438 0.771
O 0.774 0.955 0.393
O 0.136 0.785 0.345
O 0.824 0.689 0.552
O 0.291 0.587 0.463
O 0.323 0.840 0.633
O 0.925 0.981 0.664
O 0.433 0.859 0.811
O 0.762 0.690 0.737
O 0.631 0.658 0.937
O 0.020 0.754 0.139
O 0.937 0.983 0.852
O 0.813 0.954 0.024
O 0.232 0.808 0.978
O 0.532 0.888 0.211
O 0.183 0.544 0.259
O 0.781 0.433 0.392
O 0.186 0.296 0.353
O 0.828 0.223 0.552
O 0.281 0.056 0.464
O 0.325 0.322 0.630
O 0.975 0.494 0.677
O 0.440 0.359 0.811
O 0.767 0.192 0.738
O 0.632 0.158 0.937
O 0.042 0.262 0.139
O 0.941 0.486 0.856
O 0.812 0.453 0.025
O 0.229 0.307 0.977
O 0.548 0.382 0.213
O 0.170 0.045 0.259
Ca has 6 O at 2.30–2.39 Å; Ti has 5 O at 1.77–2.03 Å, not counting any longer bonds; V has 5 O at 1.58–2.00 Å, not counting any longer bonds; Ti–V contacts of 2.84–2.86 Å.
Volume 13.38 Å³/atom. Energy +10.9 meV/atom.
By those neighbours, the Ca polyhedra share edges with one another and form chains; the Ti polyhedra share corners and edges with one another and form sheets; the V polyhedra share corners and edges with one another and form chains. All the bonds between cations and anions together form a three-dimensional network.

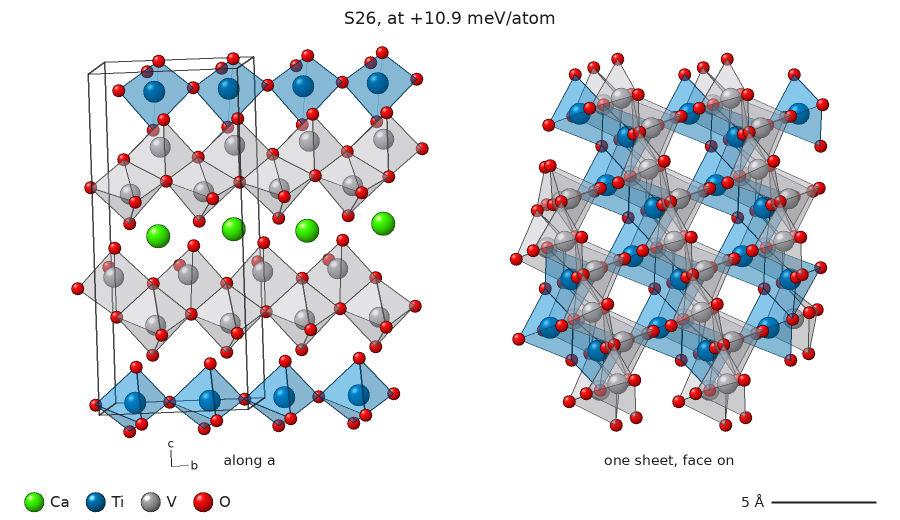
S26, at +10.9 meV/atom, seen along a (left) and as one sheet, face on (right), with its conventional cell outlined. Polyhedra are drawn round Ti and V, and the bonds of Ca are left out.

S40, with 44 atoms in the cell that was calculated:
P1; a 5.340, b 7.935, c 15.862, α 95.3, β 97.8, γ 108.1
Ca 0.584 0.974 0.003
Ca 0.372 0.498 0.501
Ti 0.543 0.447 0.698
Ti 0.383 0.056 0.800
Ti 0.537 0.936 0.200
Ti 0.416 0.539 0.302
V 0.018 0.261 0.926
V 0.774 0.893 0.671
V 0.871 0.258 0.571
V 0.186 0.620 0.835
V 0.028 0.732 0.430
V 0.802 0.378 0.170
V 0.925 0.742 0.070
V 0.153 0.099 0.331
O 0.099 0.919 0.712
O 0.814 0.765 0.973
O 0.130 0.713 0.528
O 0.766 0.027 0.588
O 0.421 0.569 0.788
O 0.906 0.558 0.760
O 0.498 0.246 0.741
O 0.131 0.501 0.924
O 0.609 0.674 0.633
O 0.297 0.847 0.871
O 0.632 0.359 0.589
O 0.161 0.162 0.855
O 0.632 0.953 0.751
O 0.672 0.166 0.901
O 0.176 0.379 0.630
O 0.118 0.399 0.215
O 0.920 0.274 0.472
O 0.083 0.203 0.020
O 0.812 0.510 0.086
O 0.295 0.024 0.252
O 0.837 0.078 0.286
O 0.476 0.738 0.251
O 0.147 0.964 0.413
O 0.631 0.159 0.133
O 0.333 0.316 0.368
O 0.784 0.865 0.131
O 0.679 0.642 0.409
O 0.658 0.453 0.247
O 0.169 0.606 0.371
O 0.274 0.835 0.092
Ca has 7 or 8 O at 2.32–2.68 Å; Ti has 6 O at 1.75–2.12 Å; V has 4 O at 1.62–1.82 Å.
Volume 14.24 Å³/atom. Energy +12.6 meV/atom.
By those neighbours, no two Ca share an anion; the Ti polyhedra share corners with one another and form isolated groups; the V polyhedra share corners with one another and form isolated groups. All the bonds between cations and anions together form a three-dimensional network.

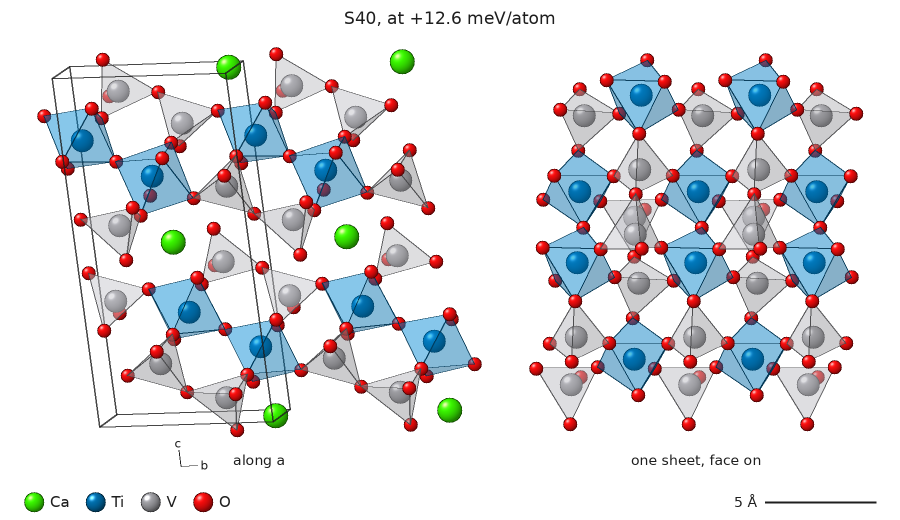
S40, at +12.6 meV/atom, seen along a (left) and as one sheet, face on (right), with its conventional cell outlined. Polyhedra are drawn round Ti and V, and the bonds of Ca are left out.

The lowest state's formation energy from the elements is -2.678 eV per atom. It lies at +23.4 meV/atom against the lowest mixture of the competing phases that were tried. At 0 K in this potential, CaTi2V4O15 is unstable against decomposition into CaV2O6, V2O5 and TiO2. In this potential, at 100, 200, 300, 450, 600 and 750 K CaTi2V4O15 is unstable, and would split into CaV2O6, TiO2 and V2O5; at 900 K it is unstable, and would split into CaV2O6, TiO2 and TiV2O7.
